# X-ray absorption at the K edges: MgAlAt5, polymorph S5

The nominal charges in MgAlAt5 are Mg +2, Al +3 and At -1.

At a K edge an X-ray lifts a 1s electron into the empty states that have p character at the same atom. The edge's place follows the atom's charge, and its shape the neighbours' arrangement, so it is a fingerprint of the site that needs no long-range order. An electron-loss spectrum at small angles has the same shape.

The hole pulls those states down, so it is put in. For each absorbing site a supercell is converged in r²SCAN at a cutoff of 450 eV, with the atoms held and one electron taken from that atom's 1s shell. With that density held, many more bands are found on a mesh at least as fine, and VASP sums the dipole transitions into the imaginary permittivity ε₂. It prints that multiplied by the factor CH_AMPLIFICATION, and the cross-section is σ = ωε₂V/c, with V the supercell's volume.

A transition's energy is the cost of making the hole, plus the empty level's own energy, which in a metal is counted from the Fermi level. That holds a constant of the absorber's PAW file, so only differences between crystals have meaning. The absorbing atom can have a fuller PAW file than the others, with its hole or without, so one supercell's energy and count of electrons can differ from one absorbing element to the next. The holes are made on sites that are picked to differ in the ground state's core levels and in neighbours, and each stands for the sites that are most like it in both. Quadrupole transitions, spin–orbit coupling, vibrations, multiplets and the hole's lifetime are left out.

Polymorph S5 has the space group P1 and 28 atoms in its cell. Within 0.1 Å S5 has the symmetry P-1, so small splittings between sites which that makes alike may be left over from the relaxation.

For reference, MgAl2At8 and MgAt2 are relaxed in the same way and put through the same calculation. They made up the lowest mixture of competing phases at 0 K in the learned potential of the structure search. DFT may favour another mixture, so a sample that split could hold other phases, with other spectra.

## MgAlAt5, polymorph S5

Within 0.02 Å its space group is P1, and its cell of 28 atoms has these vectors in Å, which fix x, y and z: a₁ = (7.3857, -0.0009, 0.0147); a₂ = (0.0043, 8.7315, 0.0020); a₃ = (1.2474, 2.2075, 17.8858). Each atom's number in VASP's tables for this cell (a supercell has its own), its site and its fractional coordinates are:

```
  1 Mg1   0.99764 0.46375 0.99995
  2 Mg2   0.99788 0.96327 0.99988
  3 Mg3   0.49903 0.71274 0.00089
  4 Mg4   0.49606 0.21421 0.99924
  5 Al1   0.26056 0.38243 0.36434
  6 Al2   0.73980 0.54441 0.63699
  7 Al3   0.76065 0.11474 0.36379
  8 Al4   0.24123 0.81283 0.63674
  9 At1   0.24718 0.32656 0.50641
 10 At2   0.12705 0.63559 0.29902
 11 At3   0.68054 0.48983 0.90345
 12 At4   0.18099 0.73664 0.90418
 13 At5   0.87183 0.29061 0.70223
 14 At6   0.81536 0.19009 0.09540
 15 At7   0.75250 0.59973 0.49484
 16 At8   0.11416 0.14153 0.29997
 17 At9   0.37397 0.03290 0.70191
 18 At10  0.31490 0.43784 0.09658
 19 At11  0.74832 0.09674 0.50594
 20 At12  0.61439 0.38926 0.30100
 21 At13  0.18098 0.23811 0.90183
 22 At14  0.68070 0.98689 0.90320
 23 At15  0.38618 0.53874 0.70071
 24 At16  0.31402 0.93938 0.09717
 25 At17  0.25279 0.82909 0.49470
 26 At18  0.62696 0.89655 0.29744
 27 At19  0.88794 0.78536 0.70079
 28 At20  0.81447 0.68914 0.09799
```

| Site | Atoms in the cell | Neighbours (within 1.2 times either atom's nearest, as they are or scaled by covalent radii, with no atom but hydrogen between; a cation among anions lists only those) |
| --- | --- | --- |
| Mg1 | 1 | 6 At at 3.01–3.06 Å |
| Mg2 | 1 | 6 At at 3.01–3.06 Å |
| Mg3 | 1 | 6 At at 3.01–3.05 Å |
| Mg4 | 1 | 6 At at 3.01–3.05 Å |
| Al1 | 1 | 4 At at 2.55–2.78 Å |
| Al2 | 1 | 4 At at 2.55–2.78 Å |
| Al3 | 1 | 4 At at 2.55–2.78 Å |
| Al4 | 1 | 4 At at 2.55–2.78 Å |
| At1 | 1 | 1 Al at 2.55 Å |
| At2 | 1 | 1 Al at 2.60 Å |
| At3 | 1 | 3 Mg at 3.01–3.05 Å |
| At4 | 1 | 3 Mg at 3.02–3.04 Å |
| At5 | 1 | 1 Al at 2.60 Å |
| At6 | 1 | 3 Mg at 3.02–3.04 Å |
| At7 | 1 | 1 Al at 2.55 Å |
| At8 | 1 | 2 Al at 2.78 Å |
| At9 | 1 | 1 Al at 2.60 Å |
| At10 | 1 | 3 Mg at 3.01–3.04 Å |
| At11 | 1 | 1 Al at 2.55 Å |
| At12 | 1 | 2 Al at 2.78 Å |
| At13 | 1 | 3 Mg at 3.01–3.06 Å |
| At14 | 1 | 3 Mg at 3.01–3.05 Å |
| At15 | 1 | 2 Al at 2.78 Å |
| At16 | 1 | 3 Mg at 3.01–3.05 Å |
| At17 | 1 | 1 Al at 2.55 Å |
| At18 | 1 | 1 Al at 2.60 Å |
| At19 | 1 | 2 Al at 2.78 Å |
| At20 | 1 | 3 Mg at 3.01–3.06 Å |

Its holes are made in a supercell of 56 atoms, in which a hole's images lie at least 11.4 Å away. The electron leaves the cell, whose charge a uniform background cancels.

With this electronic permittivity, from r²SCAN for independent particles, the images' energy is 0.281 eV.

```
  frequency dependent      REAL DIELECTRIC FUNCTION (independent particle, no local field effects) density-density
     E(ev)        X           Y           Z
  ------------------------------------------------
    0.000000    5.078727    5.068268    5.123698
```

Only the diagonal is shown and used.

A hole in Mg4's 1s shell, on a 2×2×2 mesh. The settings with the hole are below, and then the last cycles without it and with it.

```
ENCUT = 450
LREAL = Auto
NBANDS = 373
ISMEAR = 0
SIGMA = 0.03
NELECT = 728.0
METAGGA = R2SCAN
ICORELEVEL = 2
CLNT = 1
CLN = 1
CLL = 0
CLZ = 1

       N       E                     dE             d eps       ncg     rms          rms(c)
DAV:   7    -0.253269935922E+04    0.16062E-04   -0.18370E-03  8535   0.200E-01    0.990E-02
DAV:   8    -0.253269937608E+04   -0.16855E-04   -0.16734E-04  4470   0.654E-02
   1 F= -.25326994E+04 E0= -.25326994E+04  d E =-.108307E-77
the core state eigenenergies are
   1-  1s  -1276.8474

       N       E                     dE             d eps       ncg     rms          rms(c)
DAV:  34    -0.286308367900E+04   -0.20487E-03   -0.60014E-04  6795   0.135E-01    0.147E-01
DAV:  35    -0.286308362858E+04    0.50417E-04   -0.32781E-04  5910   0.111E-01
   1 F= -.28630836E+04 E0= -.28630836E+04  d E =-.518853E-25
```

The transitions use 1680 bands on a 3×3×2 mesh, and are amplified 60000 times. These are VASP's rows round the strongest, with the energy in eV on its own scale and ε₂ along xx, yy and zz, cut of the off-diagonal columns, which aren't used:

```
   1276.889689537382      0.306953798667      0.262546062405      0.140547564523
   1276.922170432124      0.405574867862      0.475084450460      0.182174251465
   1276.954651326865      0.485910248571      0.659630658291      0.287702356874
   1276.987132221607      0.484647885295      0.679875204863      0.484561551466
   1277.019613116349      0.464959167472      0.559796174601      0.992139590914
   1277.052094011090      0.555918669357      0.453686678171      1.696908095838
   1277.084574905832      0.637318881349      0.451983027956      1.820360906966
   1277.117055800574      0.618634003595      0.525780767607      1.729662129889
   1277.149536695315      0.491042966321      0.577759639157      1.821557591092
   1277.182017590057      0.320402595568      0.654030539096      1.404135756049
   1277.214498484799      0.249339837960      0.648701010348      0.738870860357
   1277.246979379540      0.209856320579      0.400473815702      0.303177845846
   1277.279460274282      0.198670611070      0.229946944208      0.091665499167
```

In the strongest row the mean of xx, yy and zz is 0.97, so before any further broadening σ = 1277.1 eV × (0.97/60000) × 2306 Å³/(ħc = 1973.3 eV Å) = 2.41 Mb, as 1 Å² is 100 Mb. The table's scale differs from the bands' by a constant, and on theirs that row is at 4.45 eV.

With the PAW file's arbitrary constant, the hole changes the energy by (-2863.084) − (-2532.699) = -330.384 eV, and the lowest empty level is at 1.898 eV. So on the scale with that constant, which isn't the photon's energy, the transitions begin at -328.486 eV. This site stands for Mg1, Mg2, Mg3, Mg4.

A hole in Al3's 1s shell, on a 2×2×2 mesh. The settings with the hole are below, and then the last cycles without it and with it.

```
ENCUT = 450
LREAL = Auto
NBANDS = 373
ISMEAR = 0
SIGMA = 0.03
NELECT = 728.0
METAGGA = R2SCAN
ICORELEVEL = 2
CLNT = 2
CLN = 1
CLL = 0
CLZ = 1

       N       E                     dE             d eps       ncg     rms          rms(c)
DAV:   5    -0.251853196115E+04   -0.22232E-03   -0.10436E-04  4065   0.547E-02    0.226E-01
DAV:   6    -0.251853195414E+04    0.70140E-05   -0.45380E-05  3660   0.376E-02
   1 F= -.25185320E+04 E0= -.25185320E+04  d E =-.399593E-14
the core state eigenenergies are
   9-  1s  -1530.0357

       N       E                     dE             d eps       ncg     rms          rms(c)
DAV:   7    -0.290458777401E+04   -0.62904E-04   -0.13033E-04  4035   0.615E-02    0.921E-01
DAV:   8    -0.290458774136E+04    0.32648E-04   -0.53851E-05  4005   0.215E-02
   1 F= -.29045877E+04 E0= -.29045877E+04  d E =-.328407E-17
```

The transitions use 1680 bands on a 3×3×2 mesh, and are amplified 90000 times. These are VASP's rows round the strongest, with the energy in eV on its own scale and ε₂ along xx, yy and zz, cut of the off-diagonal columns, which aren't used:

```
   1514.392232664806      0.000000513961      0.000000079010      0.000000004610
   1514.427587001677      0.000079932386      0.000012344342      0.000000702191
   1514.462941338548      0.004701642690      0.000732710263      0.000040509396
   1514.498295675419      0.105386539036      0.016626942336      0.000895584374
   1514.533650012290      0.919227359913      0.146843486113      0.007825869687
   1514.569004349161      3.272461055629      0.526132661353      0.028837936699
   1514.604358686032      5.140076826651      0.820798097975      0.048876396356
   1514.639713022903      3.793424684273      0.594736705964      0.039441120682
   1514.675067359774      1.318594828436      0.204045390687      0.014335822475
   1514.710421696645      0.283758512637      0.064090916743      0.003682438671
   1514.745776033516      0.119053053391      0.204751795531      0.013713527918
   1514.781130370387      0.078935644365      0.718667236080      0.051630809761
   1514.816484707258      0.092560664785      1.344720206718      0.104608661222
```

In the strongest row the mean of xx, yy and zz is 2, so before any further broadening σ = 1514.6 eV × (2/90000) × 2306 Å³/(ħc = 1973.3 eV Å) = 3.94 Mb, as 1 Å² is 100 Mb. The table's scale differs from the bands' by a constant, and on theirs that row is at 3.06 eV.

With the PAW file's arbitrary constant, the hole changes the energy by (-2904.588) − (-2518.532) = -386.056 eV, and the lowest empty level is at 1.609 eV. So on the scale with that constant, which isn't the photon's energy, the transitions begin at -384.447 eV. This site stands for Al1, Al2, Al3, Al4.

## MgAl2At8, a competing phase

Within 0.02 Å its space group is P1, and its cell of 22 atoms has these vectors in Å, which fix x, y and z: a₁ = (8.8771, 0.0103, 0.0018); a₂ = (4.4424, 10.1895, -0.0189); a₃ = (4.4297, 0.8379, 10.3040). Each atom's number in VASP's tables for this cell (a supercell has its own), its site and its fractional coordinates are:

```
  1 Mg1   0.00267 0.74975 0.25051
  2 Mg2   0.99665 0.24916 0.74948
  3 Al1   0.82972 0.36115 0.47030
  4 Al2   0.66386 0.14012 0.02883
  5 Al3   0.16874 0.63973 0.53026
  6 Al4   0.33877 0.85927 0.97055
  7 At1   0.67700 0.21458 0.44730
  8 At2   0.34099 0.28709 0.05149
  9 At3   0.32246 0.78557 0.55352
 10 At4   0.66236 0.71405 0.94629
 11 At5   0.15596 0.21078 0.46634
 12 At6   0.83598 0.28924 0.03319
 13 At7   0.84257 0.79090 0.53400
 14 At8   0.16568 0.71042 0.96696
 15 At9   0.82846 0.54808 0.27234
 16 At10  0.65039 0.95267 0.22594
 17 At11  0.16861 0.45281 0.72782
 18 At12  0.34975 0.04736 0.77356
 19 At13  0.68000 0.46069 0.70070
 20 At14  0.84342 0.03805 0.79958
 21 At15  0.31788 0.53856 0.30056
 22 At16  0.15809 0.95996 0.20050
```

| Site | Atoms in the cell | Neighbours (within 1.2 times either atom's nearest, as they are or scaled by covalent radii, with no atom but hydrogen between; a cation among anions lists only those) |
| --- | --- | --- |
| Mg1 | 1 | 6 At at 2.99–3.12 Å |
| Mg2 | 1 | 6 At at 2.98–3.12 Å |
| Al1 | 1 | 4 At at 2.61–2.69 Å |
| Al2 | 1 | 4 At at 2.61–2.69 Å |
| Al3 | 1 | 4 At at 2.61–2.69 Å |
| Al4 | 1 | 4 At at 2.61–2.69 Å |
| At1 | 1 | 1 Al at 2.61 Å |
| At2 | 1 | 1 Al at 2.61 Å |
| At3 | 1 | 1 Al at 2.61 Å |
| At4 | 1 | 1 Al at 2.61 Å |
| At5 | 1 | 1 Al at 2.69 Å; 1 Mg at 2.98 Å |
| At6 | 1 | 1 Al at 2.69 Å; 1 Mg at 2.99 Å |
| At7 | 1 | 1 Al at 2.69 Å; 1 Mg at 2.99 Å |
| At8 | 1 | 1 Al at 2.69 Å; 1 Mg at 2.99 Å |
| At9 | 1 | 1 Al at 2.68 Å; 1 Mg at 3.12 Å |
| At10 | 1 | 1 Al at 2.68 Å; 1 Mg at 3.11 Å |
| At11 | 1 | 1 Al at 2.68 Å; 1 Mg at 3.12 Å |
| At12 | 1 | 1 Al at 2.68 Å; 1 Mg at 3.11 Å |
| At13 | 1 | 1 Al at 2.66 Å; 1 Mg at 3.01 Å |
| At14 | 1 | 1 Al at 2.66 Å; 1 Mg at 3.01 Å |
| At15 | 1 | 1 Al at 2.67 Å; 1 Mg at 3.01 Å |
| At16 | 1 | 1 Al at 2.67 Å; 1 Mg at 3.01 Å |

Its holes are made in a supercell of 44 atoms, in which a hole's images lie at least 11.1 Å away. The electron leaves the cell, whose charge a uniform background cancels.

With this electronic permittivity, from r²SCAN for independent particles, the images' energy is 0.322 eV.

```
  frequency dependent      REAL DIELECTRIC FUNCTION (independent particle, no local field effects) density-density
     E(ev)        X           Y           Z
  ------------------------------------------------
    0.000000    4.944011    5.019362    5.057907
```

Only the diagonal is shown and used.

A hole in Mg2's 1s shell, on a 2×2×1 mesh. The settings with the hole are below, and then the last cycles without it and with it.

```
ENCUT = 450
LREAL = Auto
NBANDS = 300
ISMEAR = 0
SIGMA = 0.03
NELECT = 584.0
METAGGA = R2SCAN
ICORELEVEL = 2
CLNT = 1
CLN = 1
CLL = 0
CLZ = 1

       N       E                     dE             d eps       ncg     rms          rms(c)
DAV:   8    -0.202703284699E+04   -0.15507E-03   -0.24616E-03  3705   0.268E-01    0.309E-01
DAV:   9    -0.202703281140E+04    0.35593E-04   -0.66003E-05  1425   0.713E-02
   1 F= -.20270328E+04 E0= -.20270328E+04  d E =-.606226E-15
the core state eigenenergies are
   1-  1s  -1277.0082

       N       E                     dE             d eps       ncg     rms          rms(c)
DAV:  20    -0.235735487437E+04    0.20655E-03   -0.90958E-05  1440   0.579E-02    0.295E-01
DAV:  21    -0.235735484432E+04    0.30056E-04   -0.25006E-04  2010   0.547E-02
   1 F= -.23573548E+04 E0= -.23573548E+04  d E =-.325754E-15
```

The transitions use 1380 bands on a 3×3×2 mesh, and are amplified 60000 times. These are VASP's rows round the strongest, with the energy in eV on its own scale and ε₂ along xx, yy and zz, cut of the off-diagonal columns, which aren't used:

```
   1277.162530673454      1.246160418281      0.709709905657      0.185699157815
   1277.195111139201      1.664511451098      0.802575912135      0.251299965555
   1277.227691604947      1.614268561445      0.829096349961      0.416191685568
   1277.260272070694      1.065285104716      0.809396828980      0.585211073987
   1277.292852536441      0.516403503282      0.928155651134      0.873591512732
   1277.325433002187      0.267383968348      1.074145900754      1.700666213312
   1277.358013467934      0.232004762070      1.109725168046      2.486326978741
   1277.390593933681      0.239740752803      0.899577573215      2.112231463146
   1277.423174399427      0.204816420075      0.530541480557      1.179661853269
   1277.455754865174      0.179058576759      0.327830711689      0.704250719781
   1277.488335330920      0.191807311000      0.304187613521      0.570105388220
   1277.520915796667      0.177556469193      0.272693109729      0.498165455308
   1277.553496262414      0.143779265763      0.186713708343      0.403284720559
```

In the strongest row the mean of xx, yy and zz is 1.28, so before any further broadening σ = 1277.4 eV × (1.28/60000) × 1863 Å³/(ħc = 1973.3 eV Å) = 2.57 Mb, as 1 Å² is 100 Mb. The table's scale differs from the bands' by a constant, and on theirs that row is at 4.72 eV.

With the PAW file's arbitrary constant, the hole changes the energy by (-2357.355) − (-2027.033) = -330.322 eV, and the lowest empty level is at 1.868 eV. So on the scale with that constant, which isn't the photon's energy, the transitions begin at -328.454 eV. This site stands for Mg1, Mg2.

A hole in Al4's 1s shell, on a 2×2×1 mesh. The settings with the hole are below, and then the last cycles without it and with it.

```
ENCUT = 450
LREAL = Auto
NBANDS = 300
ISMEAR = 0
SIGMA = 0.03
NELECT = 584.0
METAGGA = R2SCAN
ICORELEVEL = 2
CLNT = 2
CLN = 1
CLL = 0
CLZ = 1

       N       E                     dE             d eps       ncg     rms          rms(c)
DAV:   7    -0.201286309786E+04    0.19878E-03   -0.30067E-03  2895   0.776E-02    0.301E-01
DAV:   8    -0.201286311789E+04   -0.20031E-04   -0.88460E-05  1635   0.376E-02
   1 F= -.20128631E+04 E0= -.20128631E+04  d E =-.528330E-15
the core state eigenenergies are
   5-  1s  -1530.2158

       N       E                     dE             d eps       ncg     rms          rms(c)
DAV:  70    -0.239885552361E+04    0.84733E-04   -0.13185E-04  1560   0.316E-02    0.168E-01
DAV:  71    -0.239885548531E+04    0.38300E-04   -0.12138E-04  1740   0.231E-02
   1 F= -.23988555E+04 E0= -.23988555E+04  d E =-.328028E-60
```

The transitions use 1380 bands on a 3×3×2 mesh, and are amplified 90000 times. These are VASP's rows round the strongest, with the energy in eV on its own scale and ε₂ along xx, yy and zz, cut of the off-diagonal columns, which aren't used:

```
   1514.703599778823      0.001992129581      0.003731297549      0.004042837895
   1514.739050010508      0.026465857777      0.056207315325      0.044317287649
   1514.774500242193      0.168374482406      0.386283838980      0.255643272183
   1514.809950473878      0.564736906510      1.257948001983      0.811714608235
   1514.845400705562      1.044571716567      2.059699786767      1.531883422510
   1514.880850937247      1.250065845771      2.124380417893      1.928381925480
   1514.916301168932      1.279528757465      1.914850342151      2.184736500207
   1514.951751400617      1.172560612343      1.666307110951      2.364092539237
   1514.987201632302      0.877608629538      1.259634189048      1.799230192652
   1515.022651863987      0.487151438989      0.593978840328      0.840001688000
   1515.058102095672      0.537886830931      0.235735310566      0.660325713523
   1515.093552327357      1.186468450090      0.372344646396      1.016417177229
   1515.129002559042      1.865904280972      0.719041566586      1.146597292263
```

In the strongest row the mean of xx, yy and zz is 1.79, so before any further broadening σ = 1514.9 eV × (1.79/90000) × 1863 Å³/(ħc = 1973.3 eV Å) = 2.85 Mb, as 1 Å² is 100 Mb. The table's scale differs from the bands' by a constant, and on theirs that row is at 3.37 eV.

With the PAW file's arbitrary constant, the hole changes the energy by (-2398.855) − (-2012.863) = -385.992 eV, and the lowest empty level is at 1.639 eV. So on the scale with that constant, which isn't the photon's energy, the transitions begin at -384.354 eV. This site stands for Al1, Al2, Al3, Al4.

## MgAt2, a competing phase

Within 0.02 Å its space group is C2/m, and its cell of 3 atoms has these vectors in Å, which fix x, y and z: a₁ = (3.7005, -2.1409, 0.0061); a₂ = (3.7005, 2.1409, 0.0061); a₃ = (-2.4398, 0.0000, 7.0948). Each atom's number in VASP's tables for this cell (a supercell has its own), its site and its fractional coordinates are:

```
  1 Mg1   0.99998 0.00002 0.00000
  2 At1   0.74745 0.74685 0.24576
  3 At1   0.25315 0.25255 0.75424
```

| Site | Atoms in the cell | Neighbours (within 1.2 times either atom's nearest, as they are or scaled by covalent radii, with no atom but hydrogen between; a cation among anions lists only those) |
| --- | --- | --- |
| Mg1 | 1 | 6 At at 3.02 Å |
| At1 | 2 | 3 Mg at 3.02 Å |

Its holes are made in a supercell of 33 atoms, in which a hole's images lie at least 11.3 Å away. The electron leaves the cell, whose charge a uniform background cancels.

With this electronic permittivity, from r²SCAN for independent particles, the images' energy is 0.380 eV.

```
  frequency dependent      REAL DIELECTRIC FUNCTION (independent particle, no local field effects) density-density
     E(ev)        X           Y           Z
  ------------------------------------------------
    0.000000    5.139119    5.143331    4.926934
```

Only the diagonal is shown and used.

A hole in Mg1's 1s shell, on a 2×2×2 mesh. The settings with the hole are below, and then the last cycles without it and with it.

```
ENCUT = 450
LREAL = Auto
NBANDS = 210
ISMEAR = 0
SIGMA = 0.03
NELECT = 404.0
METAGGA = R2SCAN
ICORELEVEL = 2
CLNT = 1
CLN = 1
CLL = 0
CLZ = 1

       N       E                     dE             d eps       ncg     rms          rms(c)
DAV:   6    -0.140744471265E+04   -0.23156E-03   -0.21295E-03  5032   0.527E-01    0.474E-02
DAV:   7    -0.140744474408E+04   -0.31425E-04   -0.28822E-04  3376   0.231E-01
   1 F= -.14074447E+04 E0= -.14074447E+04  d E =-.848698E-24
the core state eigenenergies are
   1-  1s  -1276.3655

       N       E                     dE             d eps       ncg     rms          rms(c)
DAV:  12    -0.173843098814E+04   -0.15031E-03   -0.83812E-04  3672   0.108E-01    0.140E-01
DAV:  13    -0.173843101663E+04   -0.28496E-04   -0.56843E-05  2248   0.653E-02
   1 F= -.17384310E+04 E0= -.17384310E+04  d E =-.556678E-57
```

The transitions use 896 bands on a 3×3×3 mesh, and are amplified 60000 times. These are VASP's rows round the strongest, with the energy in eV on its own scale and ε₂ along xx, yy and zz, cut of the off-diagonal columns, which aren't used:

```
   1277.719624840549      0.972473960709      0.805295488931      1.003700328773
   1277.751959333124      0.965366032719      1.076344265771      1.771584944111
   1277.784293825700      0.923775345393      1.450298636144      2.285204724368
   1277.816628318276      0.746930916141      1.651037647195      2.320908763700
   1277.848962810851      0.526232630892      1.365067406158      2.107445792039
   1277.881297303427      0.600452150466      1.101913728868      2.493056032730
   1277.913631796003      0.953023910856      1.258226155948      2.908044369933
   1277.945966288578      1.209005777450      1.187537835314      2.339165573976
   1277.978300781154      1.309108790351      0.825915861605      1.709469498960
   1278.010635273730      1.392691684061      0.739158396752      1.431220387758
   1278.042969766305      1.568108533170      0.981066871031      0.992533729941
   1278.075304258881      1.556370722323      1.226382819704      0.518920029784
   1278.107638751457      1.135789980176      1.166479598109      0.290306999087
```

In the strongest row the mean of xx, yy and zz is 1.71, so before any further broadening σ = 1277.9 eV × (1.71/60000) × 1237 Å³/(ħc = 1973.3 eV Å) = 2.28 Mb, as 1 Å² is 100 Mb. The table's scale differs from the bands' by a constant, and on theirs that row is at 5.28 eV.

With the PAW file's arbitrary constant, the hole changes the energy by (-1738.431) − (-1407.445) = -330.986 eV, and the lowest empty level is at 2.614 eV. So on the scale with that constant, which isn't the photon's energy, the transitions begin at -328.373 eV. This site stands for Mg1.

## The spectra

Each is the mean over directions and sites, broadened by a Gaussian of 0.7 eV and a Lorentzian of 0.4 eV. Energies are counted from where the reference's curve first reaches half its greatest height. Two crystals' maxima need not be the same features. So the reference's whole curve is moved, in steps of 0.01 eV up to 4 either way, and scaled, until it fits the other best by least squares, leaving out the last 4 eV. The misfit is the root mean square of what is left, as a share of the curve's own, and the shift is given only where that is under 15%. Transitions are kept up to 20 eV above the lowest empty level, or until bands run out, so an edge with weak low states ends soon after its main peak. A charged cell's images would raise a tightly bound final state by their energy and lower a free one by as much, so they aren't corrected for. The error bar is the largest of the difference between two crystals' image energies, the fit's own uncertainty, taken as half the range of shifts whose misfit is within a tenth of the best, and the spectra's step of 0.05 eV. At's edge in MgAlAt5 wasn't calculated. In S5 these sites' edges stand in for their element's other sites: Mg4 (of 4 sites); Al3 (of 4 sites).

### Mg

The curves' zero, the half height of MgAl2At8's, lies at -326.31 eV on the scale with the file's constant. The cross-sections are in Mb per atom.

| Energy (eV) | MgAlAt5 (S5) | MgAl2At8 | MgAt2 |
| --- | --- | --- | --- |
| -5.20 | 0.00208 | 0.00193 | 0.00178 |
| -4.95 | 0.00272 | 0.00259 | 0.00251 |
| -4.70 | 0.00325 | 0.00314 | 0.003 |
| -4.45 | 0.00376 | 0.0037 | 0.00349 |
| -4.20 | 0.00432 | 0.0043 | 0.004 |
| -3.95 | 0.00501 | 0.00496 | 0.00459 |
| -3.70 | 0.00577 | 0.00576 | 0.0053 |
| -3.45 | 0.00663 | 0.00664 | 0.00614 |
| -3.20 | 0.00765 | 0.00773 | 0.00709 |
| -2.95 | 0.0089 | 0.00922 | 0.00822 |
| -2.70 | 0.0105 | 0.0114 | 0.0096 |
| -2.45 | 0.0125 | 0.0144 | 0.0113 |
| -2.20 | 0.015 | 0.018 | 0.0136 |
| -1.95 | 0.0184 | 0.0215 | 0.0165 |
| -1.70 | 0.0231 | 0.026 | 0.0205 |
| -1.45 | 0.0304 | 0.0347 | 0.0265 |
| -1.20 | 0.0427 | 0.0526 | 0.036 |
| -0.95 | 0.0666 | 0.086 | 0.0533 |
| -0.70 | 0.117 | 0.139 | 0.0887 |
| -0.45 | 0.218 | 0.215 | 0.163 |
| -0.20 | 0.397 | 0.331 | 0.303 |
| +0.05 | 0.64 | 0.514 | 0.522 |
| +0.30 | 0.853 | 0.735 | 0.77 |
| +0.55 | 0.91 | 0.876 | 0.92 |
| +0.80 | 0.797 | 0.838 | 0.869 |
| +1.05 | 0.613 | 0.674 | 0.675 |
| +1.30 | 0.459 | 0.511 | 0.483 |
| +1.55 | 0.369 | 0.403 | 0.369 |
| +1.80 | 0.324 | 0.334 | 0.319 |
| +2.05 | 0.288 | 0.277 | 0.299 |
| +2.30 | 0.243 | 0.222 | 0.28 |
| +2.55 | 0.197 | 0.174 | 0.247 |
| +2.80 | 0.163 | 0.142 | 0.207 |
| +3.05 | 0.136 | 0.123 | 0.17 |
| +3.30 | 0.112 | 0.114 | 0.14 |
| +3.55 | 0.0942 | 0.11 | 0.114 |
| +3.80 | 0.0829 | 0.109 | 0.0941 |
| +4.05 | 0.0789 | 0.109 | 0.0817 |
| +4.30 | 0.0795 | 0.111 | 0.0772 |
| +4.55 | 0.0824 | 0.117 | 0.0793 |
| +4.80 | 0.0876 | 0.125 | 0.0863 |
| +5.05 | 0.0956 | 0.131 | 0.0968 |
| +5.30 | 0.105 | 0.133 | 0.109 |
| +5.55 | 0.116 | 0.131 | 0.12 |
| +5.80 | 0.125 | 0.128 | 0.129 |
| +6.05 | 0.134 | 0.129 | 0.134 |
| +6.30 | 0.141 | 0.136 | 0.135 |
| +6.55 | 0.145 | 0.144 | 0.132 |
| +6.80 | 0.146 | 0.149 | 0.129 |
| +7.05 | 0.144 | 0.147 | 0.126 |
| +7.30 | 0.139 | 0.141 | 0.125 |
| +7.55 | 0.132 | 0.134 | 0.124 |
| +7.80 | 0.125 | 0.129 | 0.123 |
| +8.05 | 0.119 | 0.125 | 0.12 |
| +8.30 | 0.116 | 0.121 | 0.117 |
| +8.55 | 0.118 | 0.117 | 0.116 |
| +8.80 | 0.125 | 0.114 | 0.118 |
| +9.05 | 0.136 | 0.113 | 0.121 |
| +9.30 | 0.149 | 0.113 | 0.123 |
| +9.55 | 0.162 | 0.114 | 0.128 |
| +9.80 | 0.172 | 0.116 | 0.137 |
| +10.05 | 0.173 | 0.118 | 0.151 |
| +10.30 | 0.165 | 0.122 | 0.167 |
| +10.55 | 0.151 | 0.126 | 0.179 |
| +10.80 | 0.137 | 0.129 | 0.18 |
| +11.05 | 0.127 | 0.13 | 0.17 |
| +11.30 | 0.123 | 0.13 | 0.157 |
| +11.55 | 0.122 | 0.131 | 0.147 |
| +11.80 | 0.119 | 0.131 | 0.142 |
| +12.05 | 0.113 | 0.13 | 0.137 |
| +12.30 | 0.108 | 0.13 | 0.13 |
| +12.55 | 0.107 | 0.128 | 0.122 |
| +12.80 | 0.108 | 0.128 | 0.118 |
| +13.05 | 0.11 | 0.127 | 0.119 |
| +13.30 | 0.112 | 0.126 | 0.124 |
| +13.55 | 0.115 | 0.125 | 0.131 |
| +13.80 | 0.118 | 0.126 | 0.137 |
| +14.05 | 0.122 | 0.127 | 0.139 |
| +14.30 | 0.125 | 0.131 | 0.136 |
| +14.55 | 0.126 | 0.135 | 0.129 |
| +14.80 | 0.128 | 0.14 | 0.119 |
| +15.05 | 0.134 | 0.146 | 0.11 |
| +15.30 | 0.141 | 0.152 | 0.105 |
| +15.55 | 0.149 | 0.159 | 0.102 |
| +15.80 | 0.159 | 0.167 | 0.1 |
| +16.05 | 0.172 | 0.178 | 0.1 |
| +16.30 | 0.183 | 0.189 | 0.105 |
| +16.55 | 0.195 | 0.199 | 0.118 |
| +16.80 |  |  | 0.137 |

### Al

The curves' zero, the half height of MgAl2At8's, lies at -382.98 eV on the scale with the file's constant. The cross-sections are in Mb per atom.

| Energy (eV) | MgAlAt5 (S5) | MgAl2At8 |
| --- | --- | --- |
| -4.45 | 0.00339 | 0.00314 |
| -4.20 | 0.00389 | 0.00356 |
| -3.95 | 0.00447 | 0.00402 |
| -3.70 | 0.00516 | 0.00456 |
| -3.45 | 0.00602 | 0.00521 |
| -3.20 | 0.0071 | 0.006 |
| -2.95 | 0.00852 | 0.00696 |
| -2.70 | 0.0105 | 0.00817 |
| -2.45 | 0.0137 | 0.00975 |
| -2.20 | 0.0193 | 0.012 |
| -1.95 | 0.0296 | 0.0153 |
| -1.70 | 0.0448 | 0.0205 |
| -1.45 | 0.0585 | 0.0274 |
| -1.20 | 0.0666 | 0.0354 |
| -0.95 | 0.0827 | 0.0469 |
| -0.70 | 0.138 | 0.0711 |
| -0.45 | 0.267 | 0.13 |
| -0.20 | 0.459 | 0.269 |
| +0.05 | 0.608 | 0.515 |
| +0.30 | 0.632 | 0.773 |
| +0.55 | 0.57 | 0.858 |
| +0.80 | 0.491 | 0.722 |
| +1.05 | 0.411 | 0.504 |
| +1.30 | 0.324 | 0.333 |
| +1.55 | 0.244 | 0.228 |
| +1.80 | 0.193 | 0.165 |
| +2.05 | 0.167 | 0.13 |
| +2.30 | 0.152 | 0.114 |
| +2.55 | 0.136 | 0.103 |
| +2.80 | 0.118 | 0.0929 |
| +3.05 | 0.0996 | 0.084 |
| +3.30 | 0.0863 | 0.0822 |
| +3.55 | 0.0809 | 0.0905 |
| +3.80 | 0.0848 | 0.106 |
| +4.05 | 0.0954 | 0.122 |
| +4.30 | 0.107 | 0.132 |
| +4.55 | 0.115 | 0.134 |
| +4.80 | 0.118 | 0.132 |
| +5.05 | 0.118 | 0.128 |
| +5.30 | 0.118 | 0.122 |
| +5.55 | 0.116 | 0.116 |
| +5.80 | 0.115 | 0.11 |
| +6.05 | 0.112 | 0.103 |
| +6.30 | 0.11 | 0.0973 |
| +6.55 | 0.108 | 0.0927 |
| +6.80 | 0.107 | 0.0907 |
| +7.05 | 0.106 | 0.0908 |
| +7.30 | 0.104 | 0.0924 |
| +7.55 | 0.1 | 0.0949 |
| +7.80 | 0.096 | 0.0964 |
| +8.05 | 0.0917 | 0.0952 |
| +8.30 | 0.0882 | 0.0921 |
| +8.55 | 0.0871 | 0.0891 |
| +8.80 | 0.0881 | 0.0876 |
| +9.05 | 0.0894 | 0.0879 |
| +9.30 | 0.0891 | 0.0891 |
| +9.55 | 0.0873 | 0.09 |
| +9.80 | 0.0858 | 0.0902 |
| +10.05 | 0.0852 | 0.09 |
| +10.30 | 0.0845 | 0.0889 |
| +10.55 | 0.083 | 0.0866 |
| +10.80 | 0.0807 | 0.0836 |
| +11.05 | 0.0784 | 0.0814 |
| +11.30 | 0.0767 | 0.0799 |
| +11.55 | 0.0759 | 0.0786 |
| +11.80 | 0.0762 | 0.0769 |
| +12.05 | 0.0776 | 0.0751 |
| +12.30 | 0.0799 | 0.0741 |
| +12.55 | 0.0825 | 0.0746 |
| +12.80 | 0.0843 | 0.0765 |
| +13.05 | 0.0842 | 0.0787 |
| +13.30 | 0.0826 | 0.0804 |
| +13.55 | 0.0809 | 0.0816 |
| +13.80 | 0.0802 | 0.0826 |
| +14.05 | 0.0812 | 0.0833 |
| +14.30 | 0.0831 | 0.0835 |
| +14.55 | 0.0838 | 0.0838 |
| +14.80 | 0.0826 | 0.0844 |
| +15.05 | 0.0811 | 0.0849 |
| +15.30 | 0.081 | 0.0846 |
| +15.55 | 0.0834 | 0.0835 |
| +15.80 | 0.0871 | 0.0822 |
| +16.05 | 0.0902 | 0.0817 |
| +16.30 | 0.0925 | 0.0823 |
| +16.55 | 0.095 | 0.0845 |
| +16.80 | 0.0976 | 0.0885 |
| +17.05 | 0.1 | 0.0936 |
| +17.30 | 0.103 | 0.098 |

| Element | Phase | Fitted shift (eV) | The fit's uncertainty (eV) | Difference of image energies (eV) |
| --- | --- | --- | --- | --- |
| Mg | MgAlAt5 (S5) | -0.09 | 0.04 | 0.04 |
| Mg | MgAt2 | +0.01 | 0.05 | 0.06 |

| Element | Phase | Reference | Up to five most prominent maxima, in eV (height in Mb) | Misfit to the reference (%) | Shift that aligns them (eV) |
| --- | --- | --- | --- | --- | --- |
| Mg | MgAlAt5 (S5) | MgAl2At8 | +0.5 (0.914), +6.7 (0.146), +9.9 (0.174) | 9.0 | -0.09 ± 0.05 |
| Mg | MgAl2At8 | MgAl2At8 | +0.6 (0.883), +6.8 (0.149) | the reference |  |
| Mg | MgAt2 | MgAl2At8 | +0.6 (0.926), +10.7 (0.181) | 10.4 | +0.01 ± 0.06 |
| Al | MgAlAt5 (S5) | MgAl2At8 | +0.2 (0.637), +4.9 (0.118) | 19.4 | shapes differ |
| Al | MgAl2At8 | MgAl2At8 | +0.5 (0.861), +4.5 (0.134) | the reference |  |

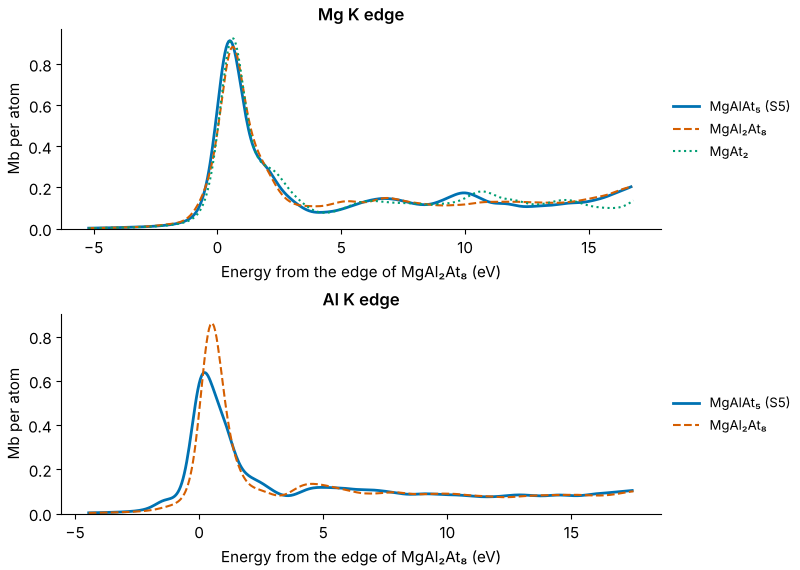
The K edges of a powder of MgAlAt5 (S5) and of its competing phases, with a whole core hole, in r²SCAN. Lines are broadened by a Gaussian of 0.7 eV and a Lorentzian of 0.4 eV. The hole's lifetime isn't included, and would blur a heavy element's edge much more.

## Wall times

Each is the whole time from the start to the converged result. Like runs can differ several times over from one machine to another.

```
VASP, r²SCAN, ground state, a hole in Mg4's 1s and its K edge, MgAlAt5 (S5), 56 atoms, 450 eV, 2×2×2 k-points, then 1680 bands on 3×3×2: 48.3 min on 60 virtual CPU cores (AMD EPYC)
VASP, r²SCAN, ground state, a hole in Al3's 1s and its K edge, MgAlAt5 (S5), 56 atoms, 450 eV, 2×2×2 k-points, then 1680 bands on 3×3×2: 158.7 min on 60 virtual CPU cores (AMD EPYC)
VASP, r²SCAN, ground state, a hole in Mg2's 1s and its K edge, MgAl2At8, 44 atoms, 450 eV, 2×2×1 k-points, then 1380 bands on 3×3×2: 43.0 min on 60 virtual CPU cores (AMD EPYC)
VASP, r²SCAN, ground state, a hole in Al4's 1s and its K edge, MgAl2At8, 44 atoms, 450 eV, 2×2×1 k-points, then 1380 bands on 3×3×2: 63.5 min on 60 virtual CPU cores (Intel(R) Xeon(R) Processor)
VASP, r²SCAN, ground state, a hole in Mg1's 1s and its K edge, MgAt2, 33 atoms, 450 eV, 2×2×2 k-points, then 896 bands on 3×3×3: 46.0 min on 16 virtual CPU cores (AMD EPYC)
```
